# Phonon polaritons: Ba5Mg4Br18, polymorph S1

The nominal charges in Ba5Mg4Br18 are Ba +2, Mg +2 and Br -1.

The modes are from r²SCAN+rVV10, and the response to a field from r²SCAN, in our DFT code.

Light and a polar vibration of the same frequency mix into a phonon polariton. Its wave vector is k = 2πν√ε(ν), where ε(ν) is ε∞ plus each mode's S/(ν₀² − ν²). The strengths S follow from the Born charges and the modes, and are printed in the log of the infrared spectrum.

With ε∞ of 3.276, 3.260 and 3.289 along x, y and z, and without damping, these give the following. A dash marks a negative permittivity, at which no wave travels. Only the diagonal is used, which is approximate in a crystal of this low symmetry.

| cm⁻¹ | ε xx | ε yy | ε zz | k/2π along x, y, z's fields (cm⁻¹) |
| --- | --- | --- | --- | --- |
| 5.4 | 8.96 | 8.00 | 7.78 | 16 15 15 |
| 10.4 | 9.06 | 8.12 | 7.85 | 31 30 29 |
| 15.4 | 9.25 | 8.37 | 7.98 | 47 45 44 |
| 20.4 | 9.59 | 8.95 | 8.20 | 63 61 58 |
| 25.4 | 10.74 | 13.09 | 8.77 | 83 92 75 |
| 30.4 | 10.35 | 7.23 | 9.84 | 98 82 95 |
| 35.4 | 11.40 | 6.68 | 9.35 | 120 92 108 |
| 40.4 | 9.51 | 9.37 | 12.88 | 125 124 145 |
| 45.4 | 55.86 | 36.50 | 19.02 | 339 274 198 |
| 50.4 | 9.29 | 5.67 | 8.89 | 154 120 150 |
| 55.4 | -6.35 | 5.88 | 8.65 | – 134 163 |
| 60.4 | 13.90 | 7.88 | 9.54 | 225 170 187 |
| 65.4 | -3.67 | 7.21 | -9.72 | – 176 – |
| 70.4 | 1.72 | 5.80 | 4.41 | 92 170 148 |
| 75.4 | -198.59 | -1.22 | -1.79 | – – – |
| 80.4 | 4.32 | 9.70 | -0.02 | 167 250 – |
| 85.4 | 3.75 | 7.07 | 0.24 | 165 227 42 |
| 90.4 | -27.43 | 9.56 | -46.80 | – 279 – |
| 95.4 | -2.55 | 2.19 | 3.79 | – 141 186 |
| 100.4 | 4.68 | 4.42 | 3.58 | 217 211 190 |
| 105.4 | -4.88 | 47.33 | 13.56 | – 725 388 |
| 110.4 | -0.40 | -25.36 | -14.91 | – – – |
| 115.4 | 31.04 | 1.48 | 3.17 | 643 140 205 |
| 120.4 | 6.28 | 7.48 | 10.99 | 302 329 399 |
| 125.4 | 0.38 | -0.92 | -0.57 | 77 – – |
| 130.4 | 3.83 | 8.91 | -1.95 | 255 389 – |
| 135.4 | -9.35 | -158.48 | -15.20 | – – – |
| 140.4 | 1.42 | -1.02 | 1.32 | 167 – 161 |
| 145.4 | 1.16 | 0.65 | -6.14 | 157 117 – |
| 150.4 | 3.34 | 0.39 | -0.12 | 275 94 – |
| 155.4 | 4.71 | 1.81 | 1.44 | 337 209 186 |
| 160.4 | 6.46 | 2.69 | 2.42 | 408 263 249 |
| 165.4 | 14.93 | 13.34 | 21.17 | 639 604 761 |
| 170.4 | 71.44 | 6.09 | 4.24 | 1440 420 351 |
| 175.4 | -4.59 | 3.49 | 3.08 | – 328 308 |
| 180.4 | 0.46 | 4.37 | 3.80 | 123 377 352 |
| 185.4 | 2.56 | 5.70 | 4.99 | 297 443 414 |
| 190.4 | 2.42 | -10.05 | -11.05 | 296 – – |
| 195.4 | 6.00 | 4.16 | 2.95 | 479 398 336 |
| 200.4 | 12.04 | 6.15 | 4.55 | 695 497 428 |
| 205.4 | -36.39 | 5.62 | -0.80 | – 487 – |
| 210.4 | 1.36 | 54.62 | 7.36 | 246 1555 571 |
| 215.4 | -1.01 | 1.01 | 3.86 | – 217 423 |
| 220.4 | 0.83 | 6.51 | 5.11 | 201 562 498 |
| 225.4 | 0.98 | -69.28 | -7.00 | 223 – – |
| 230.4 | 3.65 | 0.35 | 5.92 | 440 137 561 |
| 235.4 | 10.61 | 7.66 | 14.14 | 767 651 885 |
| 240.4 | -8.50 | -14.63 | -0.81 | – – – |
| 245.4 | -0.83 | -1.77 | 3.85 | – – 481 |
| 250.4 | 0.75 | 0.38 | 7.40 | 216 155 681 |
| 255.4 | 4.92 | 2.07 | 56.58 | 567 367 1921 |
| 260.4 | 1.53 | 4.64 | -1.71 | 322 561 – |
| 265.4 | 0.96 | -3.88 | -1.08 | 260 – – |
| 270.4 | 2.08 | 0.43 | 2.61 | 390 178 437 |
| 275.4 | 3.16 | 1.78 | 8.98 | 489 367 825 |
| 280.4 | 8.45 | 4.78 | -3.35 | 815 613 – |
| 285.4 | -2.16 | 1.31 | 3.20 | – 326 510 |
| 290.4 | 0.29 | -1.66 | -5.13 | 157 – – |
| 295.4 | 0.96 | 0.43 | -0.87 | 290 194 – |
| 300.4 | 1.31 | 0.99 | 0.15 | 343 298 118 |
| 305.4 | 1.53 | 1.29 | 0.69 | 378 347 253 |
| 310.4 | 1.69 | 1.50 | 1.03 | 404 380 316 |
| 315.4 | 1.82 | 1.66 | 1.29 | 426 406 358 |
| 320.4 | 1.93 | 1.79 | 1.48 | 445 428 390 |
| 325.4 | 2.02 | 1.89 | 1.64 | 462 447 416 |
| 330.4 | 2.09 | 1.98 | 1.77 | 478 465 439 |
| 335.4 | 2.16 | 2.06 | 1.88 | 493 481 459 |
| 340.4 | 2.22 | 2.13 | 1.97 | 507 496 478 |
| 345.4 | 2.27 | 2.19 | 2.05 | 520 511 495 |
| 350.4 | 2.32 | 2.24 | 2.12 | 534 525 511 |
| 355.4 | 2.36 | 2.29 | 2.19 | 546 538 526 |
| 360.4 | 2.40 | 2.34 | 2.25 | 559 551 540 |
| 365.4 | 2.44 | 2.38 | 2.30 | 571 563 554 |
| 370.4 | 2.47 | 2.42 | 2.35 | 583 576 567 |
| 375.4 | 2.50 | 2.45 | 2.39 | 594 588 580 |

Where some of the whole tensor's principal values are negative and others positive the crystal is hyperbolic, and guides light on cones. These are the ranges over which the number of negative values stays the same, leaving out those narrower than 3 cm⁻¹:

| From (cm⁻¹) | To (cm⁻¹) | Signs |
| --- | --- | --- |
| 75 | 78 | one principal value negative |
| 111 | 114 | one principal value negative |
| 148 | 151 | one principal value negative |
| 171 | 180 | one principal value negative |
| 204 | 211 | one principal value negative |
| 211 | 214 | two negative |
| 214 | 223 | one principal value negative |
| 225 | 230 | one principal value negative |
| 239 | 246 | two negative |
| 246 | 253 | one principal value negative |
| 256 | 263 | one principal value negative |
| 266 | 272 | one principal value negative |
| 278 | 282 | one principal value negative |
| 284 | 288 | one principal value negative |
| 288 | 291 | two negative |
| 291 | 301 | one principal value negative |

A flat face binds a surface polariton near where ε rises through −1, and a small sphere resonates where it rises through −2. Taking each axis as if it were isotropic, and leaving out crossings that lie within 1 cm⁻¹ of a mode with strength along that axis:

| Axis | ε = −1 (cm⁻¹) | ε = −2 (cm⁻¹) |
| --- | --- | --- |
| x | 78, 117, 125, 178, 215, 245, 287 | 77, 117, 125, 177, 214, 243, 286 |
| y | 113, 125, 140, 148, 191, 214, 229, 247, 267, 284, 291 | 112, 125, 140, 148, 191, 214, 229, 245, 266, 284, 290 |
| z | 111, 125, 131, 149, 191, 240, 261, 265, 295 | 66, 111, 125, 130, 137, 148, 191, 260, 265, 281, 293 |

With a break of under 0.5 cm⁻¹ taken as none, the widest band in which ε is under −1 is 171.0–178.2 cm⁻¹ along x, 239.1–246.8 cm⁻¹ along y and 288.2–295.0 cm⁻¹ along z. Such a band can end within 1 cm⁻¹ of a mode, and so at a crossing that the table leaves out.

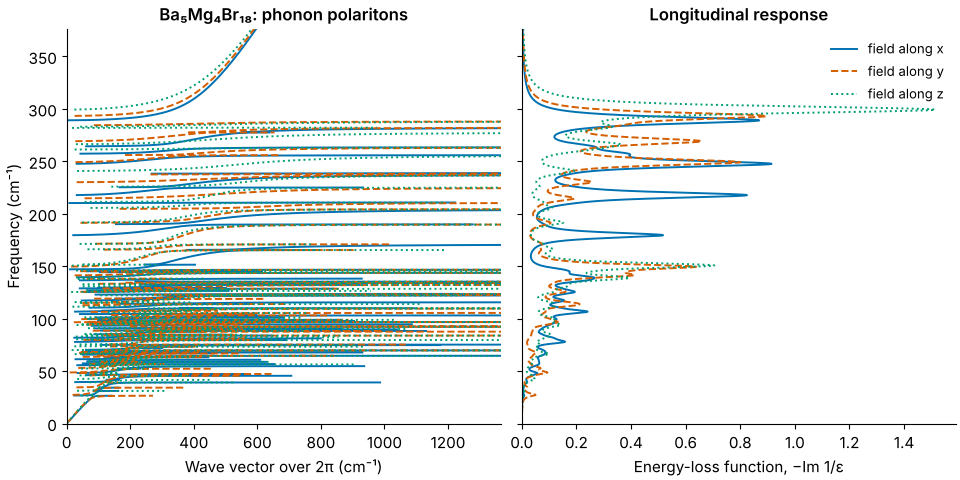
Left: the dispersion of light in polymorph S1 of Ba5Mg4Br18, without damping, for a field along each Cartesian axis. No wave travels where a curve is missing. Right: the energy-loss function with the assumed widths, which peaks at the longitudinal frequencies.

The widest ranges over which it is hyperbolic without a break, on a grid with steps of 0.06 cm⁻¹, are 278–301, 204–223 and 256–272 cm⁻¹.
